# Thermal conductivity of the lattice: Na4Tl2Zn12Ag3Hg3Au36, polymorph F1 (part 1 of 2)

The DFT runs are in VASP (r²SCAN+rVV10).

The nominal charges in Na4Tl2Zn12Ag3Hg3Au36 are Na +1, Tl +1, Zn +2, Ag +1, Hg +1 and Au -1.

The phonons here are calculated in the learned interatomic potential that was used for the structure search.

Phonons carry heat in two ways. Each mode travels as a particle until it is scattered, which gives κ = Σ c·v·v·τ/V from its heat capacity c, group velocity v and lifetime τ. Where branches lie closer together than their widths, heat also passes between them like a wave. That second part, the coherence, comes from the terms of the Green–Kubo formula that join two different branches at one wave vector, each weighted by a Lorentzian of their difference in frequency with the sum of their widths. It is negligible in simple crystals, but its share grows with temperature, and it can dominate in large or soft cells. Both need the modes' widths, and so the cubic part of the energy.

Polymorph F1 is an ensemble of orderings. The values are for ordering F1-1 (P1, 60 atoms) and ordering F1-554 (P1, 60 atoms), which stand for 83% and 17% of its weight at 300 K, each for itself and for any uncalculated orderings that are assigned to it. Its values are their averages with those weights, scaled to add up to one, at every temperature, and a spread is their weighted standard deviation. Each is a periodic ordering, so disorder within a crystal isn't included.

## Ordering F1-1

The structure (60 atoms in the primitive cell) is at rest in the potential, and its harmonic constants come from a supercell of 2700 atoms.

### How anharmonic it is

Six supercells were drawn at each temperature from the harmonic phonons' own distribution of displacements, with zero-point motion and without modes under 0.3 THz. The measure is the rms of the force that the harmonic constants miss, over the rms of the whole force. The test's supercell is smaller than the phonons', and has harmonic constants of its own. Perturbation theory is taken here to be rough where that passes 0.4.

| T (K) | All atoms | Na | Zn | Ag | Au | Hg | Tl |
| --- | --- | --- | --- | --- | --- | --- | --- |
| 100 | 0.192 | 0.138 | 0.183 | 0.185 | 0.201 | 0.206 | 0.162 |
| 300 | 0.327 | 0.213 | 0.325 | 0.290 | 0.339 | 0.312 | 0.308 |
| 600 | 0.440 | 0.298 | 0.435 | 0.389 | 0.452 | 0.463 | 0.397 |

### Third-order force constants

Each atom of the primitive cell was moved by ±0.03 Å along each axis, together with each atom within 5.49 Å of it, in a supercell of 120 atoms. That took 96,336 supercells. From the force F on a third atom, Φ = −[F(+,+) − F(+,−) − F(−,+) + F(−,−)]/(4h²), where h is the step. The constants were kept for the 61,332 ordered sets of three atoms, the first in the primitive cell, that all lie within that range of one another. They should not depend on the order of the three, and averaging over the orders changed them by 1.25%. They should also sum to zero over any one atom, since moving the whole crystal costs nothing. The cut-off breaks that rule slightly, and restoring it changed them by 1.43%.

### Widths

A mode decays into two others, or merges with one, at a rate given by the golden rule, and its width is that rate over 2π. The sum runs over a mesh of 64 wave vectors, of which 36 are distinct, with tetrahedra for the conservation of energy. Natural isotopes add a width that doesn't depend on temperature. Widths here are full widths in THz, and a lifetime is τ = 1/(2π × width). These are the optical modes at Γ. The rule fails for a mode that is wider than its frequency, and overstates the isotopes' width in a flat branch. No separate long-range electric term is added to the phonons, so the splitting of longitudinal from transverse optical modes is missing at Γ and rough near it.

| Mode | THz | Width at 100 K | 300 K | 600 K | From isotopes | Lifetime at 300 K (ps) |
| --- | --- | --- | --- | --- | --- | --- |
| 4 | 1.01 | 0.0205 | 0.0671 | 0.1353 | 0.0000 | 2.37 |
| 5 | 1.04 | 0.0195 | 0.0639 | 0.1290 | 0.0000 | 2.49 |
| 6 | 1.05 | 0.0189 | 0.0625 | 0.1261 | 0.0000 | 2.55 |
| 7 | 1.08 | 0.0171 | 0.0567 | 0.1144 | 0.0000 | 2.81 |
| 8 | 1.19 | 0.0191 | 0.0632 | 0.1277 | 0.0000 | 2.52 |
| 9 | 1.20 | 0.0179 | 0.0601 | 0.1215 | 0.0000 | 2.65 |
| 10 | 1.21 | 0.0198 | 0.0660 | 0.1335 | 0.0000 | 2.41 |
| 11 | 1.25 | 0.0196 | 0.0653 | 0.1321 | 0.0000 | 2.44 |
| 12 | 1.29 | 0.0225 | 0.0742 | 0.1498 | 0.0000 | 2.15 |
| 13 | 1.32 | 0.0212 | 0.0696 | 0.1405 | 0.0000 | 2.29 |
| 14 | 1.33 | 0.0197 | 0.0652 | 0.1316 | 0.0000 | 2.44 |
| 15 | 1.36 | 0.0209 | 0.0690 | 0.1394 | 0.0000 | 2.30 |
| 16 | 1.37 | 0.0197 | 0.0652 | 0.1317 | 0.0000 | 2.44 |
| 17 | 1.41 | 0.0198 | 0.0656 | 0.1325 | 0.0000 | 2.43 |
| 18 | 1.42 | 0.0215 | 0.0706 | 0.1426 | 0.0000 | 2.25 |
| 19 | 1.43 | 0.0203 | 0.0677 | 0.1369 | 0.0000 | 2.35 |
| 20 | 1.44 | 0.0191 | 0.0633 | 0.1278 | 0.0000 | 2.51 |
| 21 | 1.45 | 0.0179 | 0.0597 | 0.1206 | 0.0000 | 2.67 |
| 22 | 1.48 | 0.0168 | 0.0558 | 0.1127 | 0.0000 | 2.85 |
| 23 | 1.49 | 0.0201 | 0.0673 | 0.1362 | 0.0000 | 2.36 |
| 24 | 1.53 | 0.0201 | 0.0676 | 0.1368 | 0.0000 | 2.35 |
| 25 | 1.54 | 0.0154 | 0.0515 | 0.1043 | 0.0000 | 3.09 |
| 26 | 1.56 | 0.0167 | 0.0554 | 0.1120 | 0.0000 | 2.87 |
| 27 | 1.59 | 0.0179 | 0.0594 | 0.1199 | 0.0000 | 2.68 |
| 28 | 1.60 | 0.0193 | 0.0636 | 0.1285 | 0.0000 | 2.50 |
| 29 | 1.61 | 0.0216 | 0.0712 | 0.1438 | 0.0000 | 2.23 |
| 30 | 1.61 | 0.0198 | 0.0658 | 0.1331 | 0.0000 | 2.42 |
| 31 | 1.62 | 0.0209 | 0.0696 | 0.1406 | 0.0000 | 2.29 |
| 32 | 1.66 | 0.0192 | 0.0637 | 0.1286 | 0.0000 | 2.50 |
| 33 | 1.66 | 0.0200 | 0.0654 | 0.1319 | 0.0000 | 2.43 |
| 34 | 1.68 | 0.0195 | 0.0656 | 0.1327 | 0.0000 | 2.43 |
| 35 | 1.70 | 0.0183 | 0.0613 | 0.1239 | 0.0000 | 2.60 |
| 36 | 1.72 | 0.0235 | 0.0784 | 0.1584 | 0.0000 | 2.03 |
| 37 | 1.73 | 0.0196 | 0.0649 | 0.1311 | 0.0001 | 2.45 |
| 38 | 1.75 | 0.0225 | 0.0749 | 0.1513 | 0.0000 | 2.13 |
| 39 | 1.76 | 0.0213 | 0.0708 | 0.1431 | 0.0000 | 2.25 |
| 40 | 1.79 | 0.0200 | 0.0669 | 0.1352 | 0.0000 | 2.38 |
| 41 | 1.79 | 0.0209 | 0.0701 | 0.1417 | 0.0000 | 2.27 |
| 42 | 1.80 | 0.0221 | 0.0735 | 0.1485 | 0.0000 | 2.16 |
| 43 | 1.82 | 0.0228 | 0.0753 | 0.1522 | 0.0000 | 2.11 |
| 44 | 1.82 | 0.0206 | 0.0683 | 0.1381 | 0.0000 | 2.33 |
| 45 | 1.84 | 0.0189 | 0.0636 | 0.1287 | 0.0000 | 2.50 |
| 46 | 1.85 | 0.0216 | 0.0718 | 0.1450 | 0.0000 | 2.22 |
| 47 | 1.86 | 0.0216 | 0.0722 | 0.1460 | 0.0000 | 2.20 |
| 48 | 1.87 | 0.0242 | 0.0804 | 0.1624 | 0.0000 | 1.98 |
| 49 | 1.88 | 0.0230 | 0.0764 | 0.1543 | 0.0000 | 2.08 |
| 50 | 1.89 | 0.0222 | 0.0742 | 0.1501 | 0.0000 | 2.14 |
| 51 | 1.91 | 0.0232 | 0.0764 | 0.1543 | 0.0000 | 2.08 |
| 52 | 1.91 | 0.0241 | 0.0791 | 0.1597 | 0.0000 | 2.01 |
| 53 | 1.93 | 0.0230 | 0.0768 | 0.1553 | 0.0000 | 2.07 |
| 54 | 1.95 | 0.0221 | 0.0728 | 0.1470 | 0.0000 | 2.18 |
| 55 | 1.96 | 0.0202 | 0.0667 | 0.1346 | 0.0001 | 2.39 |
| 56 | 2.00 | 0.0246 | 0.0808 | 0.1630 | 0.0001 | 1.97 |
| 57 | 2.01 | 0.0239 | 0.0788 | 0.1591 | 0.0000 | 2.02 |
| 58 | 2.03 | 0.0206 | 0.0675 | 0.1363 | 0.0001 | 2.35 |
| 59 | 2.07 | 0.0246 | 0.0806 | 0.1627 | 0.0001 | 1.97 |
| 60 | 2.10 | 0.0248 | 0.0818 | 0.1651 | 0.0001 | 1.94 |
| 61 | 2.11 | 0.0226 | 0.0742 | 0.1497 | 0.0002 | 2.14 |
| 62 | 2.13 | 0.0242 | 0.0796 | 0.1607 | 0.0000 | 2.00 |
| 63 | 2.17 | 0.0243 | 0.0792 | 0.1597 | 0.0001 | 2.01 |
| 64 | 2.19 | 0.0239 | 0.0775 | 0.1562 | 0.0001 | 2.05 |
| 65 | 2.22 | 0.0257 | 0.0828 | 0.1669 | 0.0001 | 1.92 |
| 66 | 2.22 | 0.0261 | 0.0842 | 0.1697 | 0.0002 | 1.89 |
| 67 | 2.24 | 0.0267 | 0.0860 | 0.1731 | 0.0001 | 1.85 |
| 68 | 2.25 | 0.0248 | 0.0803 | 0.1619 | 0.0000 | 1.98 |
| 69 | 2.27 | 0.0247 | 0.0799 | 0.1611 | 0.0001 | 1.99 |
| 70 | 2.28 | 0.0284 | 0.0911 | 0.1835 | 0.0001 | 1.74 |
| 71 | 2.30 | 0.0272 | 0.0877 | 0.1768 | 0.0001 | 1.81 |
| 72 | 2.34 | 0.0270 | 0.0868 | 0.1749 | 0.0001 | 1.83 |
| 73 | 2.36 | 0.0274 | 0.0882 | 0.1777 | 0.0001 | 1.80 |
| 74 | 2.37 | 0.0263 | 0.0850 | 0.1712 | 0.0000 | 1.87 |
| 75 | 2.38 | 0.0281 | 0.0899 | 0.1811 | 0.0001 | 1.77 |
| 76 | 2.40 | 0.0281 | 0.0900 | 0.1811 | 0.0000 | 1.77 |
| 77 | 2.42 | 0.0286 | 0.0913 | 0.1838 | 0.0001 | 1.74 |
| 78 | 2.43 | 0.0279 | 0.0895 | 0.1801 | 0.0001 | 1.78 |
| 79 | 2.46 | 0.0289 | 0.0930 | 0.1875 | 0.0001 | 1.71 |
| 80 | 2.49 | 0.0290 | 0.0936 | 0.1887 | 0.0001 | 1.70 |
| 81 | 2.52 | 0.0284 | 0.0919 | 0.1853 | 0.0000 | 1.73 |
| 82 | 2.54 | 0.0317 | 0.0998 | 0.2006 | 0.0001 | 1.59 |
| 83 | 2.56 | 0.0336 | 0.1056 | 0.2123 | 0.0001 | 1.51 |
| 84 | 2.59 | 0.0341 | 0.1078 | 0.2168 | 0.0001 | 1.48 |
| 85 | 2.59 | 0.0358 | 0.1119 | 0.2247 | 0.0001 | 1.42 |
| 86 | 2.62 | 0.0327 | 0.1027 | 0.2064 | 0.0001 | 1.55 |
| 87 | 2.62 | 0.0367 | 0.1154 | 0.2319 | 0.0001 | 1.38 |
| 88 | 2.64 | 0.0374 | 0.1171 | 0.2352 | 0.0001 | 1.36 |
| 89 | 2.67 | 0.0366 | 0.1136 | 0.2280 | 0.0001 | 1.40 |
| 90 | 2.67 | 0.0325 | 0.1013 | 0.2034 | 0.0001 | 1.57 |
| 91 | 2.70 | 0.0317 | 0.0989 | 0.1985 | 0.0001 | 1.61 |
| 92 | 2.73 | 0.0377 | 0.1180 | 0.2370 | 0.0002 | 1.35 |
| 93 | 2.75 | 0.0408 | 0.1265 | 0.2539 | 0.0001 | 1.26 |
| 94 | 2.78 | 0.0410 | 0.1284 | 0.2579 | 0.0001 | 1.24 |
| 95 | 2.78 | 0.0421 | 0.1323 | 0.2660 | 0.0001 | 1.20 |
| 96 | 2.84 | 0.0414 | 0.1288 | 0.2587 | 0.0001 | 1.23 |
| 97 | 2.86 | 0.0459 | 0.1412 | 0.2831 | 0.0001 | 1.13 |
| 98 | 2.89 | 0.0479 | 0.1466 | 0.2939 | 0.0001 | 1.08 |
| 99 | 2.94 | 0.0493 | 0.1521 | 0.3052 | 0.0001 | 1.05 |
| 100 | 3.00 | 0.0558 | 0.1710 | 0.3430 | 0.0002 | 0.930 |
| 101 | 3.01 | 0.0545 | 0.1638 | 0.3277 | 0.0001 | 0.972 |
| 102 | 3.04 | 0.0562 | 0.1698 | 0.3400 | 0.0001 | 0.937 |
| 103 | 3.04 | 0.0640 | 0.1935 | 0.3874 | 0.0001 | 0.822 |
| 104 | 3.06 | 0.0555 | 0.1670 | 0.3342 | 0.0001 | 0.953 |
| 105 | 3.07 | 0.0590 | 0.1781 | 0.3566 | 0.0001 | 0.893 |
| 106 | 3.14 | 0.0597 | 0.1807 | 0.3618 | 0.0002 | 0.880 |
| 107 | 3.16 | 0.0651 | 0.1945 | 0.3889 | 0.0001 | 0.818 |
| 108 | 3.21 | 0.0697 | 0.2081 | 0.4161 | 0.0002 | 0.764 |
| 109 | 3.22 | 0.0661 | 0.1964 | 0.3925 | 0.0001 | 0.810 |
| 110 | 3.23 | 0.0789 | 0.2340 | 0.4677 | 0.0001 | 0.680 |
| 111 | 3.25 | 0.0794 | 0.2372 | 0.4744 | 0.0004 | 0.670 |
| 112 | 3.27 | 0.0771 | 0.2296 | 0.4590 | 0.0002 | 0.693 |
| 113 | 3.33 | 0.0943 | 0.2816 | 0.5631 | 0.0007 | 0.564 |
| 114 | 3.34 | 0.0805 | 0.2403 | 0.4806 | 0.0003 | 0.661 |
| 115 | 3.38 | 0.0860 | 0.2550 | 0.5095 | 0.0002 | 0.624 |
| 116 | 3.40 | 0.0988 | 0.2918 | 0.5828 | 0.0002 | 0.545 |
| 117 | 3.42 | 0.0847 | 0.2508 | 0.5010 | 0.0002 | 0.634 |
| 118 | 3.49 | 0.0905 | 0.2681 | 0.5356 | 0.0003 | 0.593 |
| 119 | 3.49 | 0.0837 | 0.2494 | 0.4986 | 0.0004 | 0.637 |
| 120 | 3.52 | 0.0915 | 0.2718 | 0.5433 | 0.0001 | 0.585 |
| 121 | 3.57 | 0.0989 | 0.2925 | 0.5844 | 0.0002 | 0.544 |
| 122 | 3.65 | 0.1070 | 0.3131 | 0.6248 | 0.0001 | 0.508 |
| 123 | 3.66 | 0.1035 | 0.3027 | 0.6040 | 0.0003 | 0.525 |
| 124 | 3.71 | 0.1090 | 0.3181 | 0.6347 | 0.0002 | 0.500 |
| 125 | 3.79 | 0.1041 | 0.3023 | 0.6028 | 0.0019 | 0.523 |
| 126 | 3.82 | 0.1181 | 0.3694 | 0.7423 | 0.0014 | 0.429 |
| 127 | 3.88 | 0.0975 | 0.2843 | 0.5672 | 0.0019 | 0.556 |
| 128 | 3.89 | 0.1014 | 0.2997 | 0.5987 | 0.0064 | 0.520 |
| 129 | 3.90 | 0.1265 | 0.3923 | 0.7875 | 0.0108 | 0.395 |
| 130 | 3.98 | 0.0769 | 0.2205 | 0.4390 | 0.0035 | 0.711 |
| 131 | 4.14 | 0.0881 | 0.2522 | 0.5021 | 0.0053 | 0.618 |
| 132 | 4.22 | 0.0863 | 0.2467 | 0.4911 | 0.0037 | 0.636 |
| 133 | 4.25 | 0.0813 | 0.2308 | 0.4591 | 0.0061 | 0.672 |
| 134 | 4.30 | 0.0881 | 0.2553 | 0.5089 | 0.0077 | 0.605 |
| 135 | 4.31 | 0.0888 | 0.2559 | 0.5099 | 0.0052 | 0.609 |
| 136 | 4.33 | 0.0890 | 0.2559 | 0.5097 | 0.0059 | 0.608 |
| 137 | 4.36 | 0.0866 | 0.2488 | 0.4955 | 0.0084 | 0.619 |
| 138 | 4.39 | 0.0836 | 0.2389 | 0.4756 | 0.0086 | 0.643 |
| 139 | 4.42 | 0.0816 | 0.2343 | 0.4666 | 0.0074 | 0.659 |
| 140 | 4.44 | 0.0842 | 0.2415 | 0.4809 | 0.0046 | 0.647 |
| 141 | 4.51 | 0.0827 | 0.2315 | 0.4600 | 0.0084 | 0.663 |
| 142 | 4.57 | 0.0835 | 0.2365 | 0.4704 | 0.0192 | 0.622 |
| 143 | 4.60 | 0.0792 | 0.2232 | 0.4437 | 0.0190 | 0.657 |
| 144 | 4.61 | 0.0825 | 0.2321 | 0.4613 | 0.0190 | 0.634 |
| 145 | 4.72 | 0.0676 | 0.1899 | 0.3773 | 0.0128 | 0.785 |
| 146 | 4.74 | 0.0651 | 0.1827 | 0.3629 | 0.0106 | 0.824 |
| 147 | 4.76 | 0.0686 | 0.1920 | 0.3814 | 0.1026 | 0.540 |
| 148 | 4.85 | 0.0796 | 0.2219 | 0.4405 | 0.0229 | 0.650 |
| 149 | 4.86 | 0.0730 | 0.2034 | 0.4037 | 0.0312 | 0.679 |
| 150 | 4.96 | 0.0687 | 0.1902 | 0.3774 | 0.0190 | 0.761 |
| 151 | 4.99 | 0.0671 | 0.1866 | 0.3702 | 0.0312 | 0.731 |
| 152 | 5.00 | 0.0672 | 0.1859 | 0.3688 | 0.0734 | 0.614 |
| 153 | 5.03 | 0.0726 | 0.2003 | 0.3972 | 0.0092 | 0.760 |
| 154 | 5.05 | 0.0693 | 0.1917 | 0.3803 | 0.0494 | 0.660 |
| 155 | 5.08 | 0.0647 | 0.1789 | 0.3548 | 0.0532 | 0.686 |
| 156 | 5.10 | 0.0715 | 0.1972 | 0.3910 | 0.0022 | 0.798 |
| 157 | 5.14 | 0.0766 | 0.2111 | 0.4186 | 0.0893 | 0.530 |
| 158 | 5.18 | 0.0686 | 0.1890 | 0.3748 | 0.1273 | 0.503 |
| 159 | 5.18 | 0.0754 | 0.2079 | 0.4123 | 0.0000 | 0.765 |
| 160 | 5.20 | 0.0736 | 0.2027 | 0.4020 | 0.0282 | 0.689 |
| 161 | 5.25 | 0.0929 | 0.2562 | 0.5079 | 0.0584 | 0.506 |
| 162 | 5.31 | 0.0933 | 0.2566 | 0.5087 | 0.0259 | 0.563 |
| 163 | 5.33 | 0.1001 | 0.2752 | 0.5455 | 0.2299 | 0.315 |
| 164 | 5.33 | 0.0914 | 0.2514 | 0.4983 | 0.0267 | 0.572 |
| 165 | 5.37 | 0.1007 | 0.2768 | 0.5486 | 0.0571 | 0.477 |
| 166 | 5.43 | 0.1066 | 0.2925 | 0.5796 | 0.0650 | 0.445 |
| 167 | 5.49 | 0.0810 | 0.2218 | 0.4395 | 0.0002 | 0.717 |
| 168 | 5.53 | 0.0838 | 0.2294 | 0.4545 | 0.0000 | 0.694 |
| 169 | 6.50 | 0.0287 | 0.0914 | 0.1840 | 0.0001 | 1.74 |
| 170 | 6.63 | 0.0219 | 0.0687 | 0.1381 | 0.0000 | 2.32 |
| 171 | 6.67 | 0.0210 | 0.0654 | 0.1313 | 0.0000 | 2.43 |
| 172 | 6.80 | 0.0074 | 0.0207 | 0.0410 | 0.0014 | 7.22 |
| 173 | 7.12 | 0.0041 | 0.0107 | 0.0211 | 0.0013 | 13.3 |
| 174 | 7.13 | 0.0094 | 0.0262 | 0.0520 | 0.0006 | 5.95 |
| 175 | 7.18 | 0.0092 | 0.0257 | 0.0511 | 0.0001 | 6.17 |
| 176 | 7.21 | 0.0096 | 0.0269 | 0.0534 | 0.0000 | 5.91 |
| 177 | 7.29 | 0.0055 | 0.0152 | 0.0302 | 0.0000 | 10.4 |
| 178 | 7.42 | 0.0214 | 0.0591 | 0.1171 | 0.0003 | 2.68 |
| 179 | 7.45 | 0.0210 | 0.0581 | 0.1152 | 0.0001 | 2.74 |
| 180 | 7.47 | 0.0263 | 0.0721 | 0.1428 | 0.0003 | 2.20 |

Over the whole mesh at 300 K, with the branches numbered by frequency and the means weighted by heat capacity:

| Branch | Mean THz | Heat capacity (kJ/(m³ K)) | Mean speed (km/s) | Mean width (THz) | Particle conductivity (mW/(m K)) |
| --- | --- | --- | --- | --- | --- |
| 1 | 0.56 | 13.6 | 1.175 | 0.0277 | 57.2 |
| 2 | 0.66 | 13.5 | 1.109 | 0.0284 | 50.8 |
| 3 | 0.81 | 13.5 | 0.958 | 0.0406 | 43.7 |
| 4 | 0.90 | 13.8 | 0.829 | 0.0419 | 32.9 |
| 5 | 0.98 | 13.7 | 0.757 | 0.0535 | 17.4 |
| 6 | 1.05 | 13.7 | 0.554 | 0.0534 | 5.1 |
| 7 | 1.10 | 13.7 | 0.603 | 0.0527 | 9.6 |
| 8 | 1.14 | 13.7 | 0.541 | 0.0553 | 5.2 |
| 9 | 1.18 | 13.7 | 0.484 | 0.0574 | 4.1 |
| 10 | 1.22 | 13.7 | 0.405 | 0.0601 | 2.8 |
| 11 | 1.26 | 13.7 | 0.360 | 0.0624 | 2.8 |
| 12 | 1.29 | 13.7 | 0.346 | 0.0635 | 1.9 |
| 13 | 1.31 | 13.7 | 0.287 | 0.0644 | 1.3 |
| 14 | 1.34 | 13.7 | 0.261 | 0.0638 | 1.1 |
| 15 | 1.36 | 13.7 | 0.263 | 0.0646 | 1.1 |
| 16 | 1.39 | 13.7 | 0.250 | 0.0660 | 1.0 |
| 17 | 1.41 | 13.7 | 0.259 | 0.0666 | 1.0 |
| 18 | 1.44 | 13.7 | 0.244 | 0.0655 | 1.1 |
| 19 | 1.46 | 13.7 | 0.217 | 0.0671 | 0.7 |
| 20 | 1.48 | 13.7 | 0.193 | 0.0661 | 0.6 |
| 21 | 1.50 | 13.7 | 0.211 | 0.0644 | 0.7 |
| 22 | 1.52 | 13.7 | 0.213 | 0.0656 | 0.7 |
| 23 | 1.53 | 13.7 | 0.196 | 0.0651 | 0.6 |
| 24 | 1.55 | 13.7 | 0.221 | 0.0647 | 0.7 |
| 25 | 1.56 | 13.7 | 0.217 | 0.0646 | 0.7 |
| 26 | 1.58 | 13.7 | 0.204 | 0.0645 | 0.7 |
| 27 | 1.60 | 13.7 | 0.219 | 0.0655 | 0.7 |
| 28 | 1.62 | 13.7 | 0.214 | 0.0662 | 0.7 |
| 29 | 1.63 | 13.7 | 0.201 | 0.0674 | 0.6 |
| 30 | 1.65 | 13.7 | 0.157 | 0.0659 | 0.4 |
| 31 | 1.66 | 13.7 | 0.169 | 0.0657 | 0.4 |
| 32 | 1.67 | 13.7 | 0.154 | 0.0671 | 0.4 |
| 33 | 1.69 | 13.7 | 0.165 | 0.0666 | 0.4 |
| 34 | 1.70 | 13.7 | 0.150 | 0.0675 | 0.3 |
| 35 | 1.71 | 13.7 | 0.143 | 0.0689 | 0.3 |
| 36 | 1.73 | 13.7 | 0.154 | 0.0683 | 0.3 |
| 37 | 1.74 | 13.7 | 0.179 | 0.0696 | 0.5 |
| 38 | 1.76 | 13.7 | 0.162 | 0.0688 | 0.4 |
| 39 | 1.77 | 13.7 | 0.145 | 0.0679 | 0.3 |
| 40 | 1.78 | 13.7 | 0.135 | 0.0699 | 0.3 |
| 41 | 1.79 | 13.7 | 0.133 | 0.0697 | 0.3 |
| 42 | 1.81 | 13.7 | 0.146 | 0.0722 | 0.3 |
| 43 | 1.82 | 13.7 | 0.135 | 0.0715 | 0.3 |
| 44 | 1.83 | 13.7 | 0.158 | 0.0706 | 0.3 |
| 45 | 1.85 | 13.7 | 0.148 | 0.0715 | 0.3 |
| 46 | 1.86 | 13.7 | 0.140 | 0.0719 | 0.3 |
| 47 | 1.87 | 13.7 | 0.138 | 0.0731 | 0.3 |
| 48 | 1.89 | 13.7 | 0.139 | 0.0735 | 0.3 |
| 49 | 1.90 | 13.7 | 0.147 | 0.0735 | 0.3 |
| 50 | 1.92 | 13.7 | 0.139 | 0.0730 | 0.3 |
| 51 | 1.93 | 13.7 | 0.103 | 0.0740 | 0.1 |
| 52 | 1.95 | 13.7 | 0.142 | 0.0746 | 0.3 |
| 53 | 1.96 | 13.7 | 0.129 | 0.0750 | 0.2 |
| 54 | 1.98 | 13.7 | 0.164 | 0.0762 | 0.4 |
| 55 | 1.99 | 13.7 | 0.167 | 0.0758 | 0.3 |
| 56 | 2.01 | 13.7 | 0.155 | 0.0765 | 0.3 |
| 57 | 2.03 | 13.7 | 0.152 | 0.0772 | 0.3 |
| 58 | 2.04 | 13.7 | 0.151 | 0.0764 | 0.3 |
| 59 | 2.06 | 13.7 | 0.133 | 0.0780 | 0.2 |
| 60 | 2.08 | 13.7 | 0.143 | 0.0761 | 0.3 |
| 61 | 2.09 | 13.6 | 0.159 | 0.0777 | 0.3 |
| 62 | 2.11 | 13.6 | 0.145 | 0.0786 | 0.3 |
| 63 | 2.13 | 13.6 | 0.147 | 0.0783 | 0.3 |
| 64 | 2.15 | 13.6 | 0.173 | 0.0775 | 0.4 |
| 65 | 2.17 | 13.6 | 0.173 | 0.0787 | 0.4 |
| 66 | 2.18 | 13.6 | 0.192 | 0.0801 | 0.5 |
| 67 | 2.20 | 13.6 | 0.144 | 0.0787 | 0.3 |
| 68 | 2.22 | 13.6 | 0.147 | 0.0808 | 0.3 |
| 69 | 2.24 | 13.6 | 0.153 | 0.0808 | 0.3 |
| 70 | 2.26 | 13.6 | 0.195 | 0.0822 | 0.4 |
| 71 | 2.28 | 13.6 | 0.160 | 0.0834 | 0.3 |
| 72 | 2.30 | 13.6 | 0.169 | 0.0833 | 0.4 |
| 73 | 2.32 | 13.6 | 0.151 | 0.0845 | 0.3 |
| 74 | 2.34 | 13.6 | 0.152 | 0.0869 | 0.3 |
| 75 | 2.36 | 13.6 | 0.145 | 0.0875 | 0.3 |
| 76 | 2.38 | 13.6 | 0.147 | 0.0886 | 0.3 |
| 77 | 2.40 | 13.6 | 0.148 | 0.0896 | 0.2 |
| 78 | 2.42 | 13.6 | 0.155 | 0.0919 | 0.3 |
| 79 | 2.44 | 13.6 | 0.161 | 0.0935 | 0.3 |
| 80 | 2.46 | 13.6 | 0.172 | 0.0958 | 0.4 |
| 81 | 2.49 | 13.6 | 0.150 | 0.0979 | 0.2 |
| 82 | 2.51 | 13.6 | 0.127 | 0.0985 | 0.2 |
| 83 | 2.53 | 13.6 | 0.136 | 0.0998 | 0.2 |
| 84 | 2.55 | 13.6 | 0.144 | 0.1017 | 0.2 |
| 85 | 2.57 | 13.6 | 0.123 | 0.1049 | 0.2 |
| 86 | 2.59 | 13.6 | 0.138 | 0.1066 | 0.2 |
| 87 | 2.62 | 13.6 | 0.127 | 0.1078 | 0.2 |
| 88 | 2.64 | 13.6 | 0.157 | 0.1124 | 0.2 |
| 89 | 2.66 | 13.6 | 0.159 | 0.1131 | 0.2 |
| 90 | 2.68 | 13.6 | 0.167 | 0.1149 | 0.2 |
| 91 | 2.70 | 13.6 | 0.178 | 0.1167 | 0.3 |
| 92 | 2.73 | 13.6 | 0.155 | 0.1219 | 0.2 |
| 93 | 2.75 | 13.6 | 0.142 | 0.1238 | 0.2 |
| 94 | 2.77 | 13.6 | 0.158 | 0.1289 | 0.2 |
| 95 | 2.80 | 13.5 | 0.165 | 0.1324 | 0.2 |
| 96 | 2.83 | 13.5 | 0.158 | 0.1368 | 0.2 |
| 97 | 2.86 | 13.5 | 0.194 | 0.1416 | 0.3 |
| 98 | 2.89 | 13.5 | 0.185 | 0.1452 | 0.3 |
| 99 | 2.92 | 13.5 | 0.210 | 0.1539 | 0.3 |
| 100 | 2.95 | 13.5 | 0.159 | 0.1619 | 0.2 |
| 101 | 2.98 | 13.5 | 0.172 | 0.1673 | 0.2 |
| 102 | 3.01 | 13.5 | 0.189 | 0.1712 | 0.2 |
| 103 | 3.03 | 13.5 | 0.188 | 0.1751 | 0.2 |
| 104 | 3.07 | 13.5 | 0.184 | 0.1834 | 0.2 |
| 105 | 3.09 | 13.5 | 0.165 | 0.1867 | 0.2 |
| 106 | 3.12 | 13.5 | 0.150 | 0.1938 | 0.1 |
| 107 | 3.15 | 13.5 | 0.200 | 0.2018 | 0.2 |
| 108 | 3.18 | 13.5 | 0.181 | 0.2072 | 0.1 |
| 109 | 3.21 | 13.5 | 0.163 | 0.2208 | 0.1 |
| 110 | 3.24 | 13.5 | 0.153 | 0.2313 | 0.1 |
| 111 | 3.27 | 13.5 | 0.146 | 0.2407 | 0.1 |
| 112 | 3.30 | 13.5 | 0.145 | 0.2468 | 0.1 |
| 113 | 3.33 | 13.5 | 0.154 | 0.2549 | 0.1 |
| 114 | 3.35 | 13.5 | 0.140 | 0.2658 | 0.1 |
| 115 | 3.39 | 13.4 | 0.159 | 0.2608 | 0.1 |
| 116 | 3.42 | 13.4 | 0.142 | 0.2737 | 0.1 |
| 117 | 3.45 | 13.4 | 0.145 | 0.2747 | 0.1 |
| 118 | 3.48 | 13.4 | 0.141 | 0.2839 | 0.1 |
| 119 | 3.51 | 13.4 | 0.151 | 0.2821 | 0.1 |
| 120 | 3.54 | 13.4 | 0.129 | 0.2849 | 0.1 |
| 121 | 3.57 | 13.4 | 0.147 | 0.2922 | 0.1 |
| 122 | 3.62 | 13.4 | 0.143 | 0.3057 | 0.1 |
| 123 | 3.67 | 13.4 | 0.143 | 0.2976 | 0.1 |
| 124 | 3.73 | 13.4 | 0.158 | 0.3037 | 0.1 |
| 125 | 3.79 | 13.4 | 0.109 | 0.3042 | 0.0 |
| 126 | 3.86 | 13.3 | 0.191 | 0.3098 | 0.1 |
| 127 | 3.90 | 13.3 | 0.193 | 0.3188 | 0.2 |
| 128 | 3.94 | 13.3 | 0.148 | 0.3033 | 0.1 |
| 129 | 3.96 | 13.3 | 0.205 | 0.3127 | 0.1 |
| 130 | 4.00 | 13.3 | 0.159 | 0.2779 | 0.1 |
| 131 | 4.11 | 13.3 | 0.368 | 0.2855 | 0.5 |
| 132 | 4.15 | 13.3 | 0.297 | 0.2770 | 0.4 |
| 133 | 4.22 | 13.3 | 0.276 | 0.2542 | 0.4 |
| 134 | 4.26 | 13.3 | 0.170 | 0.2504 | 0.1 |
| 135 | 4.29 | 13.2 | 0.197 | 0.2438 | 0.2 |
| 136 | 4.35 | 13.2 | 0.169 | 0.2764 | 0.1 |
| 137 | 4.38 | 13.2 | 0.148 | 0.2545 | 0.1 |
| 138 | 4.41 | 13.2 | 0.139 | 0.2589 | 0.1 |
| 139 | 4.46 | 13.2 | 0.225 | 0.2444 | 0.3 |
| 140 | 4.49 | 13.2 | 0.310 | 0.2378 | 0.5 |
| 141 | 4.53 | 13.2 | 0.265 | 0.2386 | 0.4 |
| 142 | 4.58 | 13.2 | 0.146 | 0.2413 | 0.1 |
| 143 | 4.62 | 13.2 | 0.241 | 0.2362 | 0.3 |
| 144 | 4.66 | 13.2 | 0.230 | 0.2315 | 0.3 |
| 145 | 4.71 | 13.1 | 0.082 | 0.2366 | 0.0 |
| 146 | 4.73 | 13.1 | 0.100 | 0.2842 | 0.1 |
| 147 | 4.75 | 13.1 | 0.066 | 0.2475 | 0.0 |
| 148 | 4.83 | 13.1 | 0.227 | 0.2095 | 0.2 |
| 149 | 4.86 | 13.1 | 0.389 | 0.2146 | 0.8 |
| 150 | 4.90 | 13.1 | 0.127 | 0.2063 | 0.1 |
| 151 | 4.94 | 13.1 | 0.168 | 0.2103 | 0.2 |
| 152 | 4.97 | 13.1 | 0.195 | 0.2424 | 0.2 |
| 153 | 5.00 | 13.1 | 0.110 | 0.2646 | 0.1 |
| 154 | 5.04 | 13.1 | 0.137 | 0.2571 | 0.1 |
| 155 | 5.07 | 13.0 | 0.075 | 0.2919 | 0.0 |
| 156 | 5.12 | 13.0 | 0.128 | 0.2278 | 0.1 |
| 157 | 5.15 | 13.0 | 0.111 | 0.2543 | 0.1 |
| 158 | 5.17 | 13.0 | 0.054 | 0.3009 | 0.0 |
| 159 | 5.19 | 13.0 | 0.080 | 0.2703 | 0.0 |
| 160 | 5.23 | 13.0 | 0.104 | 0.2839 | 0.0 |
| 161 | 5.26 | 13.0 | 0.046 | 0.3234 | 0.0 |
| 162 | 5.30 | 13.0 | 0.047 | 0.3254 | 0.0 |
| 163 | 5.33 | 13.0 | 0.088 | 0.3587 | 0.0 |
| 164 | 5.36 | 13.0 | 0.114 | 0.3114 | 0.0 |
| 165 | 5.39 | 13.0 | 0.069 | 0.3415 | 0.0 |
| 166 | 5.42 | 12.9 | 0.037 | 0.3837 | 0.0 |
| 167 | 5.47 | 12.9 | 0.065 | 0.4971 | 0.0 |
| 168 | 5.51 | 12.9 | 0.099 | 0.3264 | 0.0 |
| 169 | 6.50 | 12.6 | 0.004 | 0.0911 | 0.0 |
| 170 | 6.63 | 12.6 | 0.007 | 0.0698 | 0.0 |
| 171 | 6.67 | 12.5 | 0.008 | 0.0663 | 0.0 |
| 172 | 6.80 | 12.5 | 0.005 | 0.0212 | 0.0 |
| 173 | 7.12 | 12.4 | 0.006 | 0.0129 | 0.0 |
| 174 | 7.13 | 12.4 | 0.008 | 0.0264 | 0.0 |
| 175 | 7.18 | 12.4 | 0.019 | 0.0256 | 0.0 |
| 176 | 7.21 | 12.3 | 0.031 | 0.0281 | 0.0 |
| 177 | 7.29 | 12.3 | 0.011 | 0.0151 | 0.0 |
| 178 | 7.42 | 12.3 | 0.006 | 0.0596 | 0.0 |
| 179 | 7.45 | 12.3 | 0.005 | 0.0578 | 0.0 |
| 180 | 7.47 | 12.2 | 0.006 | 0.0727 | 0.0 |

The heat capacity comes to 2.41 MJ/(m³ K), and the last column to 0.277 W/(m K). The mean mode moves at 0.19 km/s and has a width of 0.15 THz, against a mean spacing between branches of 7.47/180 = 0.041 THz. Weighted by the particle conductivity, the median speed is 1.38 km/s, the median lifetime 6.3 ps and the median mean free path 8.4 nm.

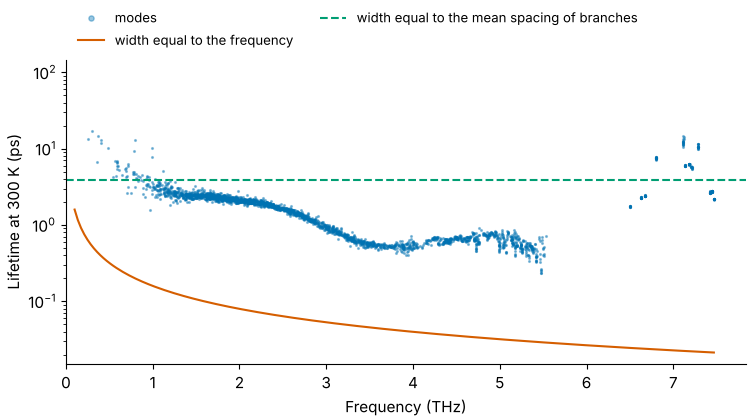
The lifetimes at 300 K of 2,500 modes of ordering F1-1, picked at random from the mesh's distinct wave vectors. Modes below the dashed line overlap their neighbours, as do some above it where branches crowd. Below the solid line a mode would hardly oscillate, and none of those drawn lies there.

### The conductivity

Conductivities are in W/(m K). x, y and z are the Cartesian axes in which the conventional cell's unit vectors are a = (1.000, 0.006, 0.000), b = (0.185, 0.983, −0.005), c = (0.267, 0.054, 0.962).

| T (K) | xx | yy | zz | yz | xz | xy | Mean as particles | Mean between branches | Mean in total | Width ÷ frequency, capped at 100%, mean by heat capacity |
| --- | --- | --- | --- | --- | --- | --- | --- | --- | --- | --- |
| 50 | 2.498 | 2.441 | 2.305 | −0.266 | 0.140 | −0.008 | 2.218 | 0.197 | 2.415 | 0.7% |
| 100 | 1.293 | 1.242 | 1.181 | −0.165 | 0.136 | −0.057 | 0.897 | 0.342 | 1.238 | 1.5% |
| 150 | 0.986 | 0.944 | 0.902 | −0.133 | 0.122 | −0.062 | 0.570 | 0.374 | 0.944 | 2.3% |
| 200 | 0.833 | 0.799 | 0.766 | −0.114 | 0.108 | −0.059 | 0.420 | 0.379 | 0.799 | 3.1% |
| 300 | 0.671 | 0.648 | 0.624 | −0.089 | 0.086 | −0.051 | 0.277 | 0.371 | 0.648 | 4.6% |
| 400 | 0.583 | 0.565 | 0.546 | −0.073 | 0.071 | −0.043 | 0.207 | 0.358 | 0.565 | 6.1% |
| 500 | 0.526 | 0.512 | 0.496 | −0.062 | 0.059 | −0.037 | 0.165 | 0.346 | 0.511 | 7.7% |
| 600 | 0.486 | 0.474 | 0.460 | −0.053 | 0.051 | −0.032 | 0.137 | 0.336 | 0.473 | 9.2% |
| 750 | 0.442 | 0.432 | 0.421 | −0.044 | 0.041 | −0.026 | 0.110 | 0.322 | 0.432 | 11.5% |
| 900 | 0.411 | 0.402 | 0.393 | −0.037 | 0.034 | −0.022 | 0.091 | 0.311 | 0.402 | 13.8% |

At 300 K the principal values are 0.535, 0.609 and 0.798, and the terms between branches give 57% of the mean. From 300 to 600 K the mean goes as T to the power −0.45, where particles with a classical heat capacity would give −1. The value at 50 K hangs on few modes, and is the least sure.

With the heat capacity C, the mean conductivity gives the diffusivity κ/C, which sets how fast a change of temperature spreads, and the effusivity √(κC), which sets how much heat a surface takes up.

| T (K) | κ (W/(m K)) | C (MJ/(m³ K)) | Diffusivity (mm²/s) | Effusivity (W √s/(m² K)) |
| --- | --- | --- | --- | --- |
| 100 | 1.24 | 2.01 | 0.615 | 1580 |
| 300 | 0.648 | 2.41 | 0.268 | 1250 |
| 600 | 0.473 | 2.46 | 0.192 | 1080 |

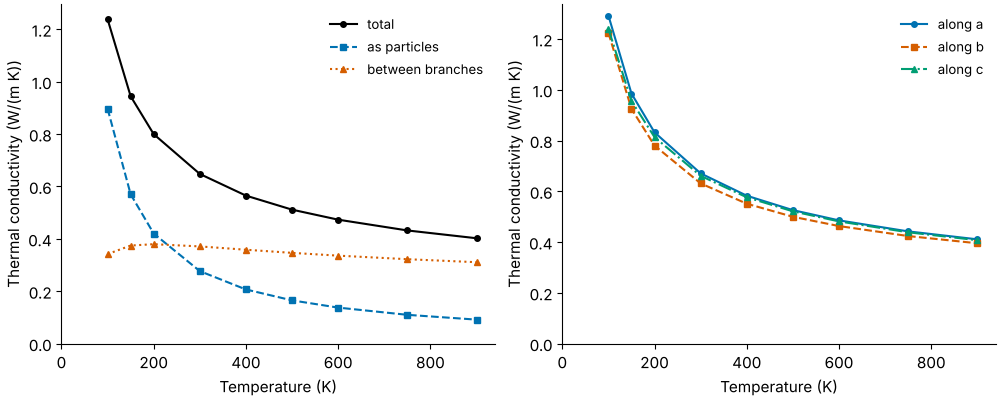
The lattice's thermal conductivity of ordering F1-1, from the first run (on a mesh, with Lorentzian lines), as the mean over directions with its two parts (left), and in total along the conventional cell's axes (right).

### Which phonons carry it

| Frequency (THz) | Particle conductivity at 300 K (mW/(m K)) |
| --- | --- |
| 0.00 to 0.37 | 22.7 |
| 0.37 to 0.75 | 81.8 |
| 0.75 to 1.12 | 108.6 |
| 1.12 to 1.49 | 28.4 |
| 1.49 to 1.87 | 11.5 |
| 1.87 to 2.24 | 6.7 |
| 2.24 to 2.61 | 4.6 |
| 2.61 to 2.99 | 3.1 |
| 2.99 to 3.36 | 1.7 |
| 3.36 to 3.73 | 0.7 |
| 3.73 to 4.11 | 0.7 |
| 4.11 to 4.48 | 2.1 |
| 4.48 to 4.85 | 2.0 |
| 4.85 to 5.23 | 1.6 |
| 5.23 to 5.60 | 0.2 |
| 5.60 to 5.97 | 0.0 |
| 5.97 to 6.35 | 0.0 |
| 6.35 to 6.72 | 0.0 |
| 6.72 to 7.09 | 0.0 |
| 7.09 to 7.47 | 0.1 |

| Mean free path up to (nm) | Share of the particle conductivity |
| --- | --- |
| 0.12 | 0.5% |
| 0.24 | 2.2% |
| 0.48 | 7.2% |
| 0.96 | 13.9% |
| 1.9 | 20.2% |
| 3.9 | 31.3% |
| 7.7 | 48.3% |
| 15 | 62.3% |
| 31 | 93.7% |

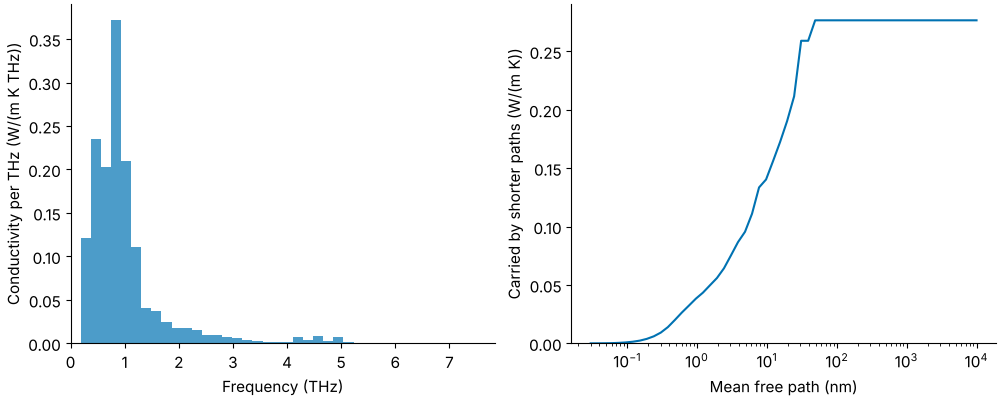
Which phonons of ordering F1-1 carry the particle part of the conductivity at 300 K, by frequency (left) and accumulated over mean free path (right). Half of it comes from under 0.8 THz, and half from paths shorter than 8.4 nm.

Walls a distance L apart add a rate of about v/L to each mode. This is the mean conductivity with them, taking the terms between branches as unchanged, beside that of an isotopically pure crystal.

| T (K) | Large crystal | L = 10 nm | L = 30 nm | L = 100 nm | L = 1,000 nm | No isotopes |
| --- | --- | --- | --- | --- | --- | --- |
| 100 | 1.24 | 0.643 | 0.812 | 1.00 | 1.20 | 1.24 |
| 300 | 0.648 | 0.524 | 0.577 | 0.618 | 0.644 | 0.648 |
| 600 | 0.473 | 0.429 | 0.451 | 0.465 | 0.472 | 0.473 |

### Convergence

At 300 K, as means over directions in W/(m K):

| Run | Wave vectors | Range of the constants (Å) | As particles | Between branches | Total |
| --- | --- | --- | --- | --- | --- |
| Main | 64 | 5.49 | 0.277 | 0.371 | 0.648 |
| Coarser mesh | 27 | 5.49 | 0.254 | 0.356 | 0.610 |
| Coarser mesh and shorter range | 27 | 4.50 | 0.266 | 0.356 | 0.623 |

The bar below also uses the test against r²SCAN+rVV10 that was made for the thermal expansion, in which the potential's harmonic forces were 0.99 times DFT's, and its anharmonic ones 0.98 times.

The runs' differences give an error bar on the mean at 300 K. Where the finer mesh gives more, what a mesh misses is taken to go as its spacing. The particle part goes as the harmonic constants to the power 3.5, over the square of the cubic ones, and the coherence roughly as the root of the harmonic ones. Scaling each set to match DFT's forces gives the last two rows.

| Source | Arithmetic | Change (W/(m K)) |
| --- | --- | --- |
| Mesh, carried on to an endless one | (0.648 − 0.610)/(∛(64/27) − 1) | 0.114 |
| Range of the constants | 0.623 − 0.610 | 0.013 |
| The potential against DFT, in the particle part | 0.277 × (0.98²/0.99^3.5 − 1) | −0.001 |
| The potential against DFT, in the coherence | 0.371 × (1/√0.99 − 1) | 0.002 |

The root of the sum of their squares is 0.115 W/(m K).

A finite mesh misses the longest sound waves, and relaxation times treat collisions that keep the crystal momentum as if they resisted the flow. Both tend to make the value too low, and leaving out four-phonon scattering and defects makes it too high.




Further known sources of error: the mesh of k-points or wave vectors.